# Local structure and the atoms' vibrations: Os5Pd3, polymorph S1

Os5Pd3 is treated as an alloy, with no charges.

The phonons here are calculated in the learned interatomic potential that was used for the structure search.

Total scattering and X-ray absorption fine structure see distances between atoms, blurred by vibration. Neighbours tend to move together, so the blur is less than their separate motions would give. For two atoms joined by the unit vector d, the mean square relative displacement is σ² = d·U₁·d + d·U₂·d − 2⟨(d·u₁)(d·u₂)⟩, where U is an atom's own mean square displacement and the last term is summed over all the phonons with their phases.

## Polymorph S1

The phonons are the learned potential's, from a supercell of 3168 atoms and a mesh of 24×24×2 wave vectors. Distances are those of its static structure, with no thermal expansion.

### Near contacts

Each row is a set of contacts that symmetry makes equal, in the first shell of its two elements. Two elements are listed if their shortest distance is within 1.25 times the larger of their nearest-neighbour distances. A shell ends at the widest gap in their distances that begins within 1.35 times the shortest. σ² is in Å². The last column is the share of the two atoms' separate motion at 300 K that their moving together removes.

| Pair | Length (Å) | In the primitive cell | σ² at 20 K | σ² at 100 K | σ² at 200 K | σ² at 300 K | σ² at 450 K | σ² at 600 K | Correlation |
| --- | --- | --- | --- | --- | --- | --- | --- | --- | --- |
| Pd–Pd | 2.736 | 3 | 0.0019 | 0.0025 | 0.0039 | 0.0056 | 0.0082 | 0.0108 | 41% |
| Pd–Pd | 2.736 | 3 | 0.0018 | 0.0022 | 0.0034 | 0.0048 | 0.0069 | 0.0091 | 37% |
| Pd–Pd | 2.736 | 3 | 0.0019 | 0.0024 | 0.0038 | 0.0054 | 0.0079 | 0.0105 | 41% |
| Pd–Pd | 2.736 | 3 | 0.0019 | 0.0025 | 0.0039 | 0.0056 | 0.0082 | 0.0108 | 41% |
| Pd–Pd | 2.736 | 3 | 0.0019 | 0.0025 | 0.0040 | 0.0057 | 0.0083 | 0.0110 | 40% |
| Pd–Pd | 2.736 | 3 | 0.0017 | 0.0021 | 0.0033 | 0.0046 | 0.0067 | 0.0088 | 37% |
| Pd–Pd | 2.754 | 3 | 0.0020 | 0.0025 | 0.0041 | 0.0058 | 0.0085 | 0.0112 | 37% |
| Pd–Pd | 2.756 | 3 | 0.0020 | 0.0025 | 0.0040 | 0.0057 | 0.0083 | 0.0110 | 36% |
| Pd–Pd | 2.764 | 3 | 0.0020 | 0.0026 | 0.0041 | 0.0059 | 0.0087 | 0.0115 | 35% |
| Pd–Pd | 2.770 | 3 | 0.0019 | 0.0024 | 0.0039 | 0.0055 | 0.0081 | 0.0107 | 30% |
| Pd–Pd | 2.772 | 3 | 0.0019 | 0.0024 | 0.0039 | 0.0055 | 0.0080 | 0.0106 | 30% |
| Pd–Os | 2.721 | 3 | 0.0014 | 0.0018 | 0.0027 | 0.0039 | 0.0057 | 0.0075 | 31% |
| Pd–Os | 2.728 | 3 | 0.0014 | 0.0018 | 0.0028 | 0.0040 | 0.0058 | 0.0077 | 31% |
| Os–Os | 2.631 | 3 | 0.0010 | 0.0011 | 0.0017 | 0.0024 | 0.0034 | 0.0045 | 43% |
| Os–Os | 2.634 | 3 | 0.0010 | 0.0011 | 0.0017 | 0.0024 | 0.0035 | 0.0045 | 42% |
| Os–Os | 2.672 | 3 | 0.0010 | 0.0011 | 0.0017 | 0.0024 | 0.0034 | 0.0045 | 34% |
| Os–Os | 2.672 | 3 | 0.0010 | 0.0011 | 0.0017 | 0.0024 | 0.0035 | 0.0046 | 34% |
| Os–Os | 2.672 | 3 | 0.0010 | 0.0011 | 0.0017 | 0.0024 | 0.0035 | 0.0046 | 34% |
| Os–Os | 2.677 | 3 | 0.0010 | 0.0011 | 0.0017 | 0.0024 | 0.0035 | 0.0046 | 36% |
| Os–Os | 2.678 | 3 | 0.0010 | 0.0011 | 0.0017 | 0.0024 | 0.0035 | 0.0046 | 36% |
| Os–Os | 2.685 | 3 | 0.0010 | 0.0012 | 0.0018 | 0.0025 | 0.0036 | 0.0048 | 33% |
| Os–Os | 2.685 | 3 | 0.0010 | 0.0012 | 0.0018 | 0.0025 | 0.0036 | 0.0048 | 33% |
| Os–Os | 2.736 | 3 | 0.0010 | 0.0012 | 0.0019 | 0.0027 | 0.0039 | 0.0052 | 23% |
| Os–Os | 2.736 | 3 | 0.0010 | 0.0012 | 0.0018 | 0.0026 | 0.0038 | 0.0050 | 26% |
| Os–Os | 2.736 | 3 | 0.0010 | 0.0013 | 0.0020 | 0.0028 | 0.0041 | 0.0054 | 23% |
| Os–Os | 2.736 | 3 | 0.0010 | 0.0012 | 0.0019 | 0.0027 | 0.0040 | 0.0052 | 23% |
| Os–Os | 2.736 | 3 | 0.0010 | 0.0012 | 0.0018 | 0.0026 | 0.0038 | 0.0050 | 26% |
| Os–Os | 2.736 | 3 | 0.0010 | 0.0012 | 0.0019 | 0.0027 | 0.0039 | 0.0052 | 23% |
| Os–Os | 2.736 | 3 | 0.0010 | 0.0012 | 0.0019 | 0.0027 | 0.0039 | 0.0052 | 23% |
| Os–Os | 2.736 | 3 | 0.0010 | 0.0013 | 0.0020 | 0.0028 | 0.0041 | 0.0054 | 23% |
| Os–Os | 2.736 | 3 | 0.0012 | 0.0015 | 0.0025 | 0.0036 | 0.0052 | 0.0069 | 22% |
| Os–Os | 2.736 | 3 | 0.0012 | 0.0015 | 0.0025 | 0.0035 | 0.0052 | 0.0068 | 22% |

Where a shell is narrow, a measurement sees its thermal σ² and the static variance of its lengths added together. By kind, and split at any gap of over 0.2 Å, these are:

| Pair | Contacts in the primitive cell | Mean length (Å) | Static variance (Å²) | Thermal σ² at 20 K (Å²) | At 300 K | Range of lengths (Å) | Range of σ² at 300 K |
| --- | --- | --- | --- | --- | --- | --- | --- |
| Pd–Pd | 33 | 2.748 | 0.0002 | 0.0019 | 0.0055 | 2.736 to 2.772 | 0.0046 to 0.0059 |
| Pd–Os | 6 | 2.725 | 0.0000 | 0.0014 | 0.0039 | 2.721 to 2.728 | 0.0039 to 0.0040 |
| Os–Os | 57 | 2.703 | 0.0014 | 0.0010 | 0.0027 | 2.631 to 2.736 | 0.0024 to 0.0036 |

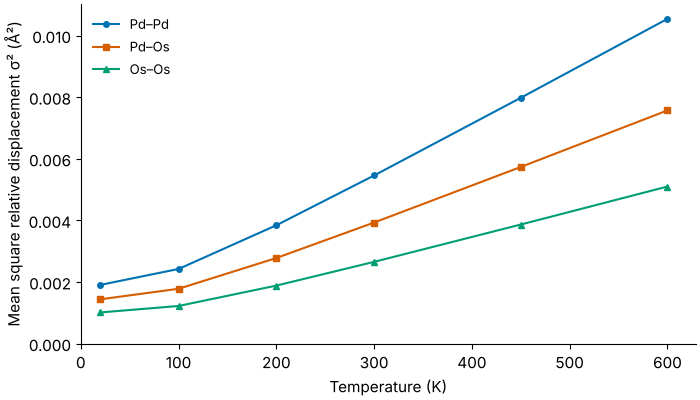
The mean σ² of each kind of near contact in S1. A stiff bond has a small value that rises slowly.

### Pair distribution

Every pair within 13.5 Å adds a Gaussian of variance σ² at its distance. With ρᵢⱼ(r) the pairs of two elements per Å and per atom, each counted from both of its atoms, ρ the atoms per Å³ and w an element's weight, G(r) = Σ wᵢ·wⱼ·ρᵢⱼ(r)/(⟨w⟩²·r) − 4πr·ρ. Here ρ = 1/14.230. For X-rays w is taken as the atomic number, and for neutrons it is the natural element's scattering length in pymatgen's table. At 300 K, in 1/Å²:

| r (Å) | X-rays | neutrons |
| --- | --- | --- |
| 1.20 | −1.06 | −1.06 |
| 1.30 | −1.15 | −1.15 |
| 1.40 | −1.24 | −1.24 |
| 1.50 | −1.32 | −1.32 |
| 1.60 | −1.41 | −1.41 |
| 1.70 | −1.50 | −1.50 |
| 1.80 | −1.59 | −1.59 |
| 1.90 | −1.68 | −1.68 |
| 2.00 | −1.77 | −1.77 |
| 2.10 | −1.85 | −1.85 |
| 2.20 | −1.94 | −1.94 |
| 2.30 | −2.03 | −2.03 |
| 2.40 | −2.12 | −2.12 |
| 2.50 | −2.08 | −2.08 |
| 2.60 | 5.03 | 5.26 |
| 2.70 | 24.60 | 25.19 |
| 2.80 | 8.51 | 8.43 |
| 2.90 | −1.90 | −1.96 |
| 3.00 | −2.63 | −2.64 |
| 3.10 | −2.74 | −2.74 |
| 3.20 | −2.83 | −2.83 |
| 3.30 | −2.91 | −2.91 |
| 3.40 | −3.00 | −3.00 |
| 3.50 | −3.09 | −3.09 |
| 3.60 | −3.16 | −3.17 |
| 3.70 | −2.14 | −2.11 |
| 3.80 | 5.92 | 6.19 |
| 3.90 | 1.63 | 1.61 |
| 4.00 | −2.86 | −2.93 |
| 4.10 | −3.55 | −3.55 |
| 4.20 | −3.21 | −3.20 |
| 4.30 | −1.49 | −1.40 |
| 4.40 | −2.97 | −2.95 |
| 4.50 | −3.68 | −3.69 |
| 4.60 | 0.48 | 0.53 |
| 4.70 | 20.42 | 20.96 |
| 4.80 | 7.05 | 6.95 |
| 4.90 | −3.12 | −3.22 |
| 5.00 | −1.62 | −1.52 |
| 5.10 | 7.68 | 8.13 |
| 5.20 | −0.31 | −0.23 |
| 5.30 | −3.47 | −3.56 |
| 5.40 | −0.48 | −0.49 |
| 5.50 | 2.81 | 2.90 |
| 5.60 | −3.77 | −3.83 |
| 5.70 | −4.95 | −4.96 |
| 5.80 | −5.12 | −5.12 |
| 5.90 | −5.05 | −5.06 |
| 6.00 | −0.79 | −0.73 |
| 6.10 | 8.46 | 8.64 |
| 6.20 | −1.26 | −1.44 |
| 6.30 | −2.84 | −2.83 |
| 6.40 | 4.21 | 4.56 |
| 6.50 | −1.87 | −1.82 |
| 6.60 | −0.03 | 0.07 |
| 6.70 | 3.39 | 3.59 |
| 6.80 | −3.73 | −3.79 |
| 6.90 | −0.39 | −0.26 |
| 7.00 | 2.50 | 2.72 |
| 7.10 | −0.74 | −0.77 |
| 7.20 | 18.74 | 19.22 |
| 7.30 | 7.72 | 7.67 |
| 7.40 | −4.39 | −4.56 |
| 7.50 | −5.93 | −5.98 |
| 7.60 | −4.70 | −4.66 |
| 7.70 | 0.99 | 1.20 |
| 7.80 | −3.34 | −3.37 |
| 7.90 | −5.52 | −5.60 |
| 8.00 | −6.01 | −6.08 |

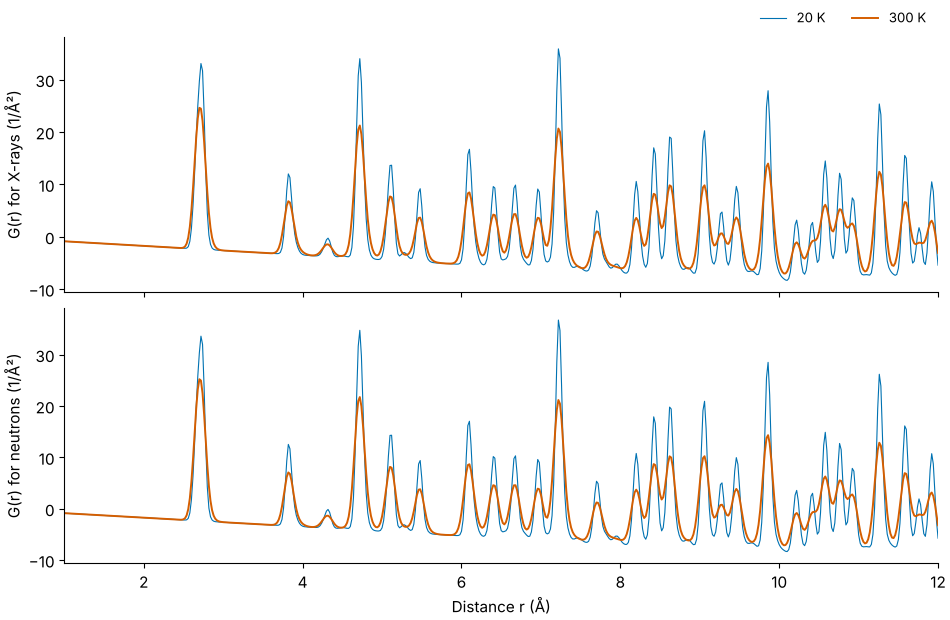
The reduced pair distribution function of S1 at 20 and 300 K, weighted for X-rays and for neutrons. The peaks' widths come from harmonic vibration alone, with no instrument's blur.

### Kinetic energies and isotopes

An atom's kinetic energy K is half of its share of every mode's energy, and its mean force constant is its mass times its mean square angular frequency. K exceeds the classical 3kT/2 by an amount that, when hot, goes as the force constant over the mass, so among one element's sites the stiffest draws the heavy isotopes most. Modes too soft to count elsewhere are given their classical energy here. For a nominal isotope one unit heavier than the element's mean mass m, whether or not it has one, ln β = (K/kT − 3/2)/(m + 1), to first order in the mass. For the first site below at 300 K that is (40.634/25.852 − 1.5)/(106.42 + 1) = 0.67×10⁻³. Between two phases at equilibrium the difference of their 1000 ln β is the vibrational part of the fractionation, per thousand. In the heaviest elements the nucleus's size matters more.

| Element | Atoms | Nearest neighbour (Å) | K at 20 K (meV) | K at 300 K | K at 600 K | Force constant (N/m) | 1000 ln β at 300 K | At 600 K |
| --- | --- | --- | --- | --- | --- | --- | --- | --- |
| Pd | 1 | 2.736 | 14.155 | 40.634 | 78.493 | 159 | 0.67 | 0.17 |
| Pd | 1 | 2.728 | 15.297 | 40.906 | 78.631 | 182 | 0.77 | 0.19 |
| Pd | 1 | 2.736 | 14.212 | 40.640 | 78.496 | 159 | 0.67 | 0.17 |
| Pd | 1 | 2.736 | 14.093 | 40.617 | 78.484 | 157 | 0.66 | 0.17 |
| Pd | 1 | 2.736 | 13.888 | 40.559 | 78.454 | 152 | 0.64 | 0.16 |
| Pd | 1 | 2.721 | 15.581 | 40.981 | 78.669 | 188 | 0.79 | 0.20 |
| Os | 1 | 2.672 | 15.797 | 40.989 | 78.672 | 338 | 0.45 | 0.11 |
| Os | 1 | 2.634 | 16.165 | 41.107 | 78.733 | 356 | 0.47 | 0.12 |
| Os | 1 | 2.677 | 15.450 | 40.892 | 78.623 | 323 | 0.43 | 0.11 |
| Os | 1 | 2.672 | 15.639 | 40.942 | 78.649 | 331 | 0.44 | 0.11 |
| Os | 1 | 2.631 | 16.204 | 41.119 | 78.739 | 358 | 0.47 | 0.12 |
| Os | 1 | 2.672 | 15.803 | 40.991 | 78.673 | 338 | 0.45 | 0.11 |
| Os | 1 | 2.672 | 15.643 | 40.944 | 78.649 | 331 | 0.44 | 0.11 |
| Os | 1 | 2.678 | 15.440 | 40.889 | 78.622 | 322 | 0.43 | 0.11 |
| Os | 1 | 2.631 | 14.228 | 40.601 | 78.476 | 278 | 0.37 | 0.09 |
| Os | 1 | 2.634 | 14.244 | 40.604 | 78.477 | 278 | 0.37 | 0.09 |

## Limits

The motion is harmonic, so the peaks are symmetric. These values have no error bar of their own.
